# Powder patterns and thermal motion: FrMnCl3, polymorph S46

DFT here is VASP in r²SCAN+rVV10.

The nominal charges in FrMnCl3 are Fr +1, Mn +2 and Cl -1.

The potential here is PET-MAD (pet-mad-s v1.6.0), an open one that learned r²SCAN and covers these elements. It has no spin–orbit coupling, and no bar covers that. Fr is given a mass of 223.02, and the heat and damage of radioactive decay are left out.

A powder pattern is how a laboratory would recognise the phase. The lines' places follow from the cell by Bragg's law, λ = 2d sin θ, and their strengths from the structure factor F = Σ f·exp(−2π² g·U·g)·exp(2πi g·r), summed over the atoms. Here g is the reciprocal vector of length 1/d, r an atom's place, U its tensor of mean square displacements, and f its scattering strength. For X-rays f starts at the atomic number and falls with sin θ/λ, and for neutrons it's a fixed length, which doesn't grow with the atomic number. Both come from standard tables for neutral, natural atoms. The wavelength is set to λ = 1.5406 Å (copper Kα₁) throughout.

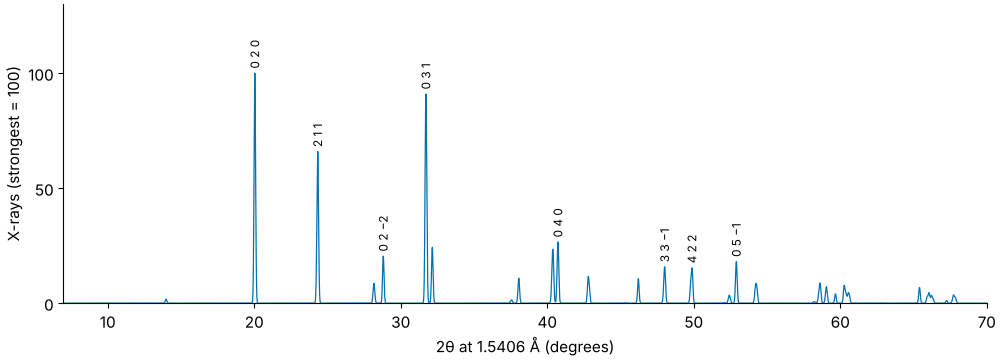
The calculated powder pattern of S46, for X-rays. Lines are given a full width of 0.12°, and some strong peaks are labelled, in the conventional cell of S46, by the reflection that adds the most at their top.

## Polymorph S46

DFT's static cell, in P1, has a = 7.308, b = 9.574 and c = 9.580 Å, with α = 80.6°, β = 67.7° and γ = 67.7°. No thermal expansion could be calculated for it, so that cell is used, and a warm sample's lines would shift.

### Thermal motion

An atom of mass m has U = Σ E·e·e*/(m·ω²), averaged over the mesh's wave vectors and summed over the branches, where E is a mode's energy with its zero-point part and e the atom's part of its eigenvector. These come from PET-MAD's harmonic phonons, on a mesh of 12×12×12. A finite mesh misses a little of the longest waves' motion. At 300 K the distinct sites have the following, in Å², with B = 8π²U for the mean.

| Element and Wyckoff letter | x | y | z | Least U | Middle | Greatest | Mean U | B |
| --- | --- | --- | --- | --- | --- | --- | --- | --- |
| Cl a | 0.6601 | 0.4765 | 0.7262 | 0.0128 | 0.0161 | 0.0238 | 0.0176 | 1.39 |
| Cl a | 0.1817 | 0.9817 | 0.2287 | 0.0130 | 0.0161 | 0.0243 | 0.0178 | 1.40 |
| Cl a | 0.1821 | 0.4783 | 0.7309 | 0.0130 | 0.0161 | 0.0243 | 0.0178 | 1.40 |
| Cl a | 0.8190 | 0.5717 | 0.3194 | 0.0131 | 0.0160 | 0.0236 | 0.0176 | 1.39 |
| Cl a | 0.3496 | 0.0694 | 0.8154 | 0.0130 | 0.0161 | 0.0244 | 0.0178 | 1.41 |
| Cl a | 0.6603 | 0.9764 | 0.2283 | 0.0128 | 0.0161 | 0.0238 | 0.0176 | 1.39 |
| Cl a | 0.6610 | 0.2418 | 0.4907 | 0.0130 | 0.0155 | 0.0256 | 0.0180 | 1.42 |
| Cl a | 0.3428 | 0.8084 | 0.5586 | 0.0128 | 0.0156 | 0.0254 | 0.0179 | 1.42 |
| Cl a | 0.6491 | 0.7432 | 0.9913 | 0.0130 | 0.0155 | 0.0256 | 0.0180 | 1.42 |
| Cl a | 0.3375 | 0.3078 | 0.0599 | 0.0128 | 0.0156 | 0.0254 | 0.0179 | 1.42 |
| Cl a | 0.3396 | 0.5744 | 0.3226 | 0.0130 | 0.0161 | 0.0244 | 0.0178 | 1.41 |
| Cl a | 0.8168 | 0.0731 | 0.8277 | 0.0131 | 0.0160 | 0.0236 | 0.0176 | 1.39 |
| Mn a | 0.4988 | 0.7745 | 0.2748 | 0.0100 | 0.0136 | 0.0144 | 0.0127 | 1.00 |
| Mn a | 0.5040 | 0.5247 | 0.5255 | 0.0100 | 0.0136 | 0.0144 | 0.0127 | 1.00 |
| Mn a | 0.5008 | 0.0265 | 0.0268 | 0.0100 | 0.0136 | 0.0144 | 0.0127 | 1.00 |
| Mn a | 0.4966 | 0.2743 | 0.7739 | 0.0100 | 0.0136 | 0.0144 | 0.0127 | 1.00 |
| Fr a | 0.1636 | 0.2325 | 0.4827 | 0.0162 | 0.0201 | 0.0263 | 0.0208 | 1.65 |
| Fr a | 0.8331 | 0.3156 | 0.0654 | 0.0162 | 0.0199 | 0.0254 | 0.0205 | 1.62 |
| Fr a | 0.1685 | 0.7335 | 0.9844 | 0.0162 | 0.0201 | 0.0263 | 0.0208 | 1.65 |
| Fr a | 0.8352 | 0.8156 | 0.5669 | 0.0162 | 0.0199 | 0.0254 | 0.0205 | 1.62 |

| T (K) | Mean U of Cl | Mean U of Mn | Mean U of Fr |
| --- | --- | --- | --- |
| 0 | 0.0034 | 0.0021 | 0.0018 |
| 100 | 0.0068 | 0.0048 | 0.0070 |
| 200 | 0.0122 | 0.0086 | 0.0138 |
| 300 | 0.0178 | 0.0127 | 0.0207 |
| 400 | 0.0235 | 0.0168 | 0.0275 |
| 600 | 0.0350 | 0.0250 | 0.0412 |
| 900 | 0.0524 | 0.0374 | 0.0618 |

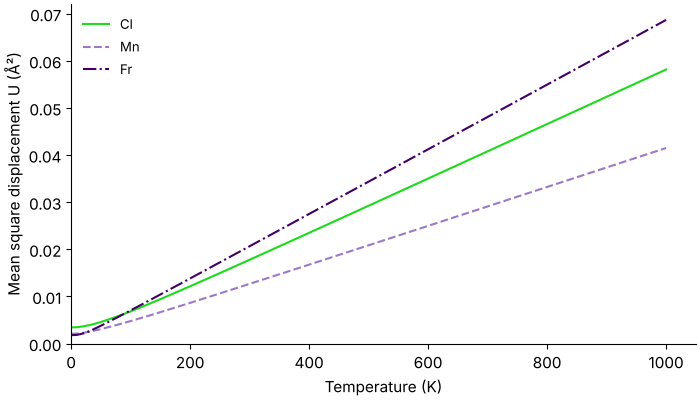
The harmonic mean square displacement along one direction in S46, averaged over directions and over each element's atoms. What remains at 0 K is zero-point motion.

### The strongest X-ray line, worked through

For −1 1 1, d = 3.6601 Å, so 2θ = 24.30° and sin θ/λ = 0.1366 per Å. Each element's sum is over its atoms in the calculated cell of 20, and holds their phases and thermal factors.

| Element | f (electrons) | Sum, real part | Imaginary part |
| --- | --- | --- | --- |
| Cl | 14.04 | 3.565 | 1.435 |
| Mn | 21.24 | −3.726 | −1.215 |
| Fr | 78.57 | −3.705 | −1.180 |

Adding f times each sum gives |F| = 334.9 electrons. The line's strength is |F|² times the number of equivalent reflections, 2, times the Lorentz and polarisation factor (1 + cos²2θ)/(sin²θ·cos θ) = 42.3.

### Lines

From 2θ = 3.1° to 70°, 176 distinct reflections reach 1% of the strongest for X-rays. These are the 150 strongest. Reflections that overlap are listed apart.

| h k l | d (Å) | 2θ (°) | Equivalents | X-ray F (electrons) | X-ray strength (strongest = 100) |
| --- | --- | --- | --- | --- | --- |
| 1 0 0 | 6.3367 | 13.96 | 2 | 30.6 | 2.6 |
| 1 1 −1 | 4.4304 | 20.03 | 2 | 228.9 | 69.9 |
| 0 0 2 | 4.4302 | 20.03 | 2 | 230.0 | 70.6 |
| 1 −1 1 | 4.4282 | 20.04 | 2 | 227.4 | 68.9 |
| 0 2 0 | 4.4265 | 20.04 | 2 | 231.7 | 71.5 |
| 1 0 2 | 4.4254 | 20.05 | 2 | 226.9 | 68.5 |
| 1 2 0 | 4.4240 | 20.05 | 2 | 230.0 | 70.3 |
| −1 1 1 | 3.6601 | 24.30 | 2 | 334.9 | 100.0 |
| 2 1 1 | 3.6539 | 24.34 | 2 | 332.3 | 98.1 |
| 1 2 2 | 3.6523 | 24.35 | 2 | 335.1 | 99.7 |
| 2 0 0 | 3.1684 | 28.14 | 2 | 139.4 | 12.7 |
| 0 2 2 | 3.1670 | 28.15 | 2 | 145.0 | 13.7 |
| 2 2 2 | 3.1617 | 28.20 | 2 | 146.7 | 14.0 |
| 0 2 −2 | 3.0968 | 28.81 | 2 | 367.3 | 83.9 |
| 2 1 −1 | 2.8213 | 31.69 | 2 | 373.4 | 70.7 |
| 0 1 3 | 2.8207 | 31.70 | 2 | 371.8 | 70.1 |
| 2 −1 1 | 2.8201 | 31.70 | 2 | 371.5 | 69.9 |
| 0 3 1 | 2.8188 | 31.72 | 2 | 373.5 | 70.6 |
| 2 1 3 | 2.8163 | 31.75 | 2 | 366.6 | 67.9 |
| 2 3 1 | 2.8156 | 31.76 | 2 | 370.3 | 69.2 |
| 0 1 −3 | 2.7830 | 32.14 | 2 | 184.7 | 16.8 |
| 1 2 −2 | 2.7829 | 32.14 | 2 | 186.4 | 17.1 |
| 1 −2 2 | 2.7818 | 32.15 | 2 | 186.5 | 17.1 |
| 1 −1 3 | 2.7815 | 32.15 | 2 | 186.7 | 17.1 |
| 0 3 −1 | 2.7812 | 32.16 | 2 | 182.9 | 16.4 |
| 1 3 −1 | 2.7808 | 32.16 | 2 | 184.6 | 16.7 |
| 1 1 −3 | 2.3650 | 38.02 | 2 | 153.5 | 8.0 |
| 1 −3 1 | 2.3632 | 38.05 | 2 | 153.4 | 8.0 |
| 1 0 4 | 2.3628 | 38.05 | 2 | 150.8 | 7.7 |
| 2 3 −1 | 2.3625 | 38.06 | 2 | 154.5 | 8.1 |
| 2 −1 3 | 2.3623 | 38.06 | 2 | 148.6 | 7.5 |
| 1 4 0 | 2.3612 | 38.08 | 2 | 156.6 | 8.3 |
| 2 0 −2 | 2.2352 | 40.32 | 2 | 181.3 | 9.8 |
| −1 1 3 | 2.2349 | 40.32 | 2 | 185.7 | 10.3 |
| 2 −2 0 | 2.2342 | 40.34 | 2 | 179.3 | 9.6 |
| −1 3 1 | 2.2337 | 40.35 | 2 | 187.0 | 10.4 |
| 3 2 0 | 2.2325 | 40.37 | 2 | 179.9 | 9.7 |
| 3 0 2 | 2.2321 | 40.38 | 2 | 178.0 | 9.4 |
| 1 2 4 | 2.2319 | 40.38 | 2 | 184.4 | 10.1 |
| 1 4 2 | 2.2308 | 40.40 | 2 | 186.6 | 10.4 |
| 3 1 3 | 2.2306 | 40.40 | 2 | 179.1 | 9.5 |
| 3 3 1 | 2.2305 | 40.41 | 2 | 182.9 | 10.0 |
| 2 2 4 | 2.2304 | 40.41 | 2 | 179.9 | 9.6 |
| 2 4 2 | 2.2296 | 40.42 | 2 | 182.9 | 9.9 |
| 2 2 −2 | 2.2152 | 40.70 | 2 | 259.3 | 19.7 |
| 0 0 4 | 2.2151 | 40.70 | 2 | 262.2 | 20.1 |
| 2 −2 2 | 2.2141 | 40.72 | 2 | 256.9 | 19.3 |
| 0 4 0 | 2.2133 | 40.73 | 2 | 264.4 | 20.4 |
| 2 0 4 | 2.2127 | 40.75 | 2 | 262.1 | 20.1 |
| 2 4 0 | 2.2120 | 40.76 | 2 | 266.3 | 20.7 |
| 3 0 0 | 2.1122 | 42.78 | 2 | 281.2 | 20.7 |
| 0 3 3 | 2.1114 | 42.80 | 2 | 287.2 | 21.6 |
| 3 3 3 | 2.1078 | 42.87 | 2 | 279.8 | 20.4 |
| 0 2 −4 | 1.9634 | 46.20 | 2 | 182.8 | 7.4 |
| 1 3 −3 | 1.9633 | 46.20 | 2 | 184.1 | 7.5 |
| 1 −2 4 | 1.9628 | 46.22 | 2 | 179.3 | 7.1 |
| 1 −3 3 | 1.9627 | 46.22 | 2 | 180.9 | 7.2 |
| 0 4 −2 | 1.9624 | 46.22 | 2 | 186.5 | 7.7 |
| 1 4 −2 | 1.9624 | 46.22 | 2 | 186.4 | 7.6 |
| 2 1 −3 | 1.8957 | 47.95 | 2 | 182.1 | 6.7 |
| 1 0 −4 | 1.8956 | 47.95 | 2 | 177.1 | 6.3 |
| 2 −3 1 | 1.8944 | 47.98 | 2 | 182.4 | 6.7 |
| 1 −4 0 | 1.8941 | 47.99 | 2 | 177.1 | 6.3 |
| 3 3 −1 | 1.8939 | 48.00 | 2 | 181.9 | 6.7 |
| 1 1 5 | 1.8937 | 48.00 | 2 | 174.8 | 6.2 |
| 3 −1 3 | 1.8934 | 48.01 | 2 | 175.1 | 6.2 |
| 2 1 5 | 1.8927 | 48.03 | 2 | 179.5 | 6.5 |
| 3 0 4 | 1.8926 | 48.03 | 2 | 174.6 | 6.1 |
| 3 4 0 | 1.8925 | 48.04 | 2 | 180.5 | 6.6 |
| 1 5 1 | 1.8924 | 48.04 | 2 | 181.4 | 6.6 |
| 2 5 1 | 1.8917 | 48.06 | 2 | 186.4 | 7.0 |
| −2 2 2 | 1.8300 | 49.79 | 2 | 404.2 | 30.4 |
| 4 2 2 | 1.8269 | 49.88 | 2 | 396.6 | 29.1 |
| 2 4 4 | 1.8262 | 49.90 | 2 | 404.3 | 30.2 |
| 3 2 −2 | 1.7454 | 52.38 | 2 | 137.6 | 3.1 |
| 0 1 5 | 1.7451 | 52.39 | 2 | 138.5 | 3.2 |
| 3 −2 2 | 1.7446 | 52.40 | 2 | 132.9 | 2.9 |
| 0 5 1 | 1.7438 | 52.43 | 2 | 142.4 | 3.3 |
| 3 1 5 | 1.7427 | 52.46 | 2 | 130.2 | 2.8 |
| 3 5 1 | 1.7422 | 52.48 | 2 | 138.7 | 3.2 |
| 0 1 −5 | 1.7302 | 52.88 | 2 | 288.2 | 13.5 |
| 2 3 −3 | 1.7301 | 52.88 | 2 | 292.4 | 13.9 |
| 2 −3 3 | 1.7293 | 52.90 | 2 | 287.7 | 13.4 |
| 2 −1 5 | 1.7289 | 52.92 | 2 | 282.7 | 12.9 |
| 0 5 −1 | 1.7289 | 52.92 | 2 | 292.3 | 13.8 |
| 2 5 −1 | 1.7284 | 52.93 | 2 | 291.6 | 13.8 |
| 3 0 −2 | 1.6916 | 54.18 | 2 | 174.1 | 4.7 |
| −1 2 4 | 1.6913 | 54.19 | 2 | 172.7 | 4.6 |
| 3 −2 0 | 1.6910 | 54.20 | 2 | 171.9 | 4.5 |
| −1 4 2 | 1.6905 | 54.21 | 2 | 174.6 | 4.7 |
| 4 2 0 | 1.6900 | 54.23 | 2 | 169.9 | 4.4 |
| 4 0 2 | 1.6897 | 54.24 | 2 | 166.7 | 4.2 |
| 1 3 5 | 1.6895 | 54.25 | 2 | 172.2 | 4.5 |
| 1 5 3 | 1.6888 | 54.28 | 2 | 175.6 | 4.7 |
| 4 2 4 | 1.6879 | 54.31 | 2 | 166.5 | 4.2 |
| 4 4 2 | 1.6878 | 54.31 | 2 | 172.4 | 4.5 |
| 3 3 5 | 1.6877 | 54.31 | 2 | 170.8 | 4.5 |
| 3 5 3 | 1.6873 | 54.33 | 2 | 176.3 | 4.7 |
| 2 0 −4 | 1.5760 | 58.52 | 2 | 255.4 | 8.4 |
| 2 −4 0 | 1.5750 | 58.56 | 2 | 255.1 | 8.4 |
| 4 4 0 | 1.5736 | 58.62 | 2 | 253.7 | 8.3 |
| 2 2 6 | 1.5735 | 58.62 | 2 | 251.2 | 8.1 |
| 4 0 4 | 1.5734 | 58.62 | 2 | 244.6 | 7.7 |
| 2 6 2 | 1.5726 | 58.66 | 2 | 260.2 | 8.7 |
| 2 2 −4 | 1.5646 | 58.99 | 2 | 152.5 | 2.9 |
| 1 1 −5 | 1.5645 | 58.99 | 2 | 153.5 | 3.0 |
| 2 −4 2 | 1.5635 | 59.03 | 2 | 147.7 | 2.8 |
| 1 0 6 | 1.5635 | 59.03 | 2 | 151.9 | 2.9 |
| 3 4 −2 | 1.5634 | 59.04 | 2 | 151.5 | 2.9 |
| 1 −5 1 | 1.5633 | 59.04 | 2 | 156.4 | 3.1 |
| 3 −2 4 | 1.5630 | 59.05 | 2 | 146.5 | 2.7 |
| 2 0 6 | 1.5628 | 59.06 | 2 | 146.9 | 2.7 |
| 3 −1 5 | 1.5627 | 59.07 | 2 | 145.9 | 2.7 |
| 3 5 −1 | 1.5626 | 59.07 | 2 | 155.4 | 3.0 |
| 1 6 0 | 1.5623 | 59.08 | 2 | 156.7 | 3.1 |
| 2 6 0 | 1.5620 | 59.10 | 2 | 155.3 | 3.0 |
| 0 4 −4 | 1.5484 | 59.67 | 2 | 367.4 | 16.6 |
| 4 1 −1 | 1.5350 | 60.24 | 2 | 256.2 | 7.9 |
| 4 −1 1 | 1.5346 | 60.26 | 2 | 253.3 | 7.7 |
| 0 3 5 | 1.5345 | 60.26 | 2 | 264.7 | 8.4 |
| 0 5 3 | 1.5339 | 60.29 | 2 | 267.4 | 8.6 |
| 4 3 5 | 1.5318 | 60.38 | 2 | 257.7 | 8.0 |
| 4 5 3 | 1.5316 | 60.39 | 2 | 262.9 | 8.3 |
| −1 1 5 | 1.5292 | 60.50 | 2 | 144.5 | 2.5 |
| 1 6 2 | 1.5268 | 60.60 | 2 | 146.9 | 2.6 |
| 1 3 −5 | 1.4264 | 65.37 | 2 | 222.5 | 5.0 |
| 1 −2 6 | 1.4259 | 65.40 | 2 | 217.7 | 4.8 |
| 2 5 −3 | 1.4257 | 65.41 | 2 | 225.8 | 5.1 |
| 1 −5 3 | 1.4256 | 65.41 | 2 | 222.3 | 5.0 |
| 2 −3 5 | 1.4256 | 65.41 | 2 | 216.0 | 4.7 |
| 1 6 −2 | 1.4252 | 65.43 | 2 | 227.2 | 5.2 |
| −3 1 3 | 1.4161 | 65.91 | 2 | 160.5 | 2.6 |
| −2 2 4 | 1.4160 | 65.91 | 2 | 167.1 | 2.8 |
| −3 3 1 | 1.4157 | 65.93 | 2 | 159.6 | 2.5 |
| −2 4 2 | 1.4155 | 65.94 | 2 | 167.7 | 2.8 |
| 2 4 6 | 1.4136 | 66.04 | 2 | 166.7 | 2.7 |
| 2 6 4 | 1.4131 | 66.06 | 2 | 171.7 | 2.9 |
| 3 6 4 | 1.4126 | 66.09 | 2 | 163.2 | 2.6 |
| 4 2 −2 | 1.4106 | 66.19 | 2 | 195.0 | 3.7 |
| 0 2 6 | 1.4104 | 66.21 | 2 | 190.5 | 3.6 |
| 4 −2 2 | 1.4101 | 66.23 | 2 | 191.6 | 3.6 |
| 0 6 2 | 1.4094 | 66.26 | 2 | 193.5 | 3.7 |
| 4 2 6 | 1.4082 | 66.33 | 2 | 181.7 | 3.2 |
| 4 6 2 | 1.4078 | 66.35 | 2 | 188.2 | 3.5 |
| −4 1 1 | 1.3832 | 67.68 | 2 | 215.9 | 4.4 |
| −1 4 4 | 1.3828 | 67.71 | 2 | 224.8 | 4.7 |
| 5 1 1 | 1.3822 | 67.74 | 2 | 212.0 | 4.2 |
| 1 5 5 | 1.3815 | 67.78 | 2 | 224.5 | 4.7 |
| 5 4 4 | 1.3801 | 67.86 | 2 | 214.4 | 4.3 |
| 4 5 5 | 1.3799 | 67.87 | 2 | 218.7 | 4.5 |

## Limits

As a test, six supercells were drawn from the harmonic phonons' own distribution of displacements, with zero-point motion. This is the rms force that the harmonic constants miss in them, as a share of the whole, at the first of 100, 300 and 600 K where it passes 40%. A large share need not shift an element's mean frequency much.

| T (K) | All atoms of S46 | Cl | Mn | Fr |
| --- | --- | --- | --- | --- |
| 300 | 29% | 28% | 28% | 42% |
| 600 | 41% | 40% | 39% | 53% |

Texture, absorption, anomalous scattering and diffuse scattering are left out. No thermal expansion could be calculated for S46, so its cell is the static one, and a warm sample's lines would shift. For these phonons DFT's structure of S46 was relaxed afresh in PET-MAD, which changed it by −10.4% in volume and up to 0.12 Å in an atom's place. Only the thermal motion and expansion come from the result, which can differ from the search's structure too. In S46 41% of the rms force at 600 K isn't harmonic, so its values at that temperature and above are rough. For Fr in S46 42% of the rms force isn't harmonic at 300 K, so that element's motion is rough from there. No separate long-range electric term is added to the phonons, so the splitting of longitudinal from transverse optical modes is missing at Γ and rough near it. Fluorescence from Mn would raise the background at this wavelength (copper Kα₁). No neutron scattering length is tabulated for Fr in pymatgen, so there is no neutron pattern.


DFT did not finish relaxing S46, so its peaks' angles, and their shifts in PET-MAD's cell, are for a cell that isn't at DFT's
  minimum.

Relaxed in PET-MAD, S46 has the same structure as S5, with no atom over 0.03 Å from its counterpart. So the thermal motion and
  expansion here are that one structure's, and can't tell those polymorphs apart.